# Adsorption of small molecules: K4TlSb6AuO18, polymorph F1

The nominal charges in K4TlSb6AuO18 are K +1, Tl +1, Sb +5, Au +1 and O -2.

## Set-up

The slabs are cut from F1-14, the ordering of polymorph F1 that stands for the most weight at 300 K, 64%. Its indices are those of the surface energies.

The adsorption energy is E = E_both − E_slab − E_molecule, which is negative where the molecule binds. It bears on how the crystal takes to air, and on its use as a sensor or a catalyst.

The face is (001), on its best cut. It is the upper side of the (001) slab, whose other side differs and isn't searched. It is in a slab of 60 atoms whose surface cell is 9.29 by 9.31 Å at 60.2°, with one molecule in it. The sites are searched in PET-MAD, an open machine-learned potential trained on r²SCAN, with the D3 dispersion correction added. In each try the molecule is turned at random, lowered at a random place until it touches, and relaxed together with 27 of the slab's atoms. Those over 4 Å under the top are held. Water is also started split, as OH and H. A molecule counts as split if its own bonds have changed. After each try the molecule is taken away and the face relaxed again. If that lies over 0.05 eV under the clean face, the molecule has also set off a change of the face, and E_slab is the changed face's energy. A try doesn't count if it gains over 6 eV, if it only swaps an H with the slab, or if the molecule or a piece of it ends over 4.5 Å from the slab.

## The search

PET-MAD returned −374.4426 eV for the clean slab, and the following for the molecules alone.

| Molecule | Energy (eV) | Bonds (Å) |
| --- | --- | --- |
| H₂O | −15.3019 | O–H 0.96, O–H 0.96 |
| CO₂ | −24.7570 | C–O 1.16, C–O 1.16 |
| CO | −16.0395 | O–C 1.13 |
| NH₃ | −20.7768 | N–H 1.01, N–H 1.01, N–H 1.01 |

### H₂O

The contacts are the shortest distance from each of the molecule's elements to the slab, and name the molecule's atom first. The height is its mean above the face's outermost atom.

| Started | Ended | Energy (eV) | E_slab (eV) | Adsorption energy (eV) | Its bonds (Å) | Closest contacts (Å) | Height (Å) | Face's largest move (Å) | Counts |
| --- | --- | --- | --- | --- | --- | --- | --- | --- | --- |
| split | whole | −390.5727 | −374.4426 | −0.828 | O–H 0.97, O–H 0.99 | H–O 1.73, O–O 2.68 | 0.52 | 0.17 | yes |
| whole | whole | −390.5661 | −374.4426 | −0.822 | O–H 0.97, O–H 0.99 | H–O 1.68, O–O 2.65 | 0.50 | 0.11 | yes |
| split | whole | −390.5506 | −374.4426 | −0.806 | O–H 0.98, O–H 0.99 | H–O 1.74, O–O 2.69 | 0.43 | 0.17 | yes |
| whole | whole | −390.5486 | −374.4426 | −0.804 | O–H 0.97, O–H 0.99 | H–O 1.68, O–O 2.64 | 0.46 | 0.15 | yes |
| split | whole | −390.5338 | −374.4426 | −0.789 | O–H 0.97, O–H 0.99 | H–O 1.68, O–O 2.65 | 0.39 | 0.14 | yes |
| split | whole | −390.5321 | −374.4426 | −0.788 | O–H 0.97, O–H 1.00 | H–O 1.64, O–O 2.62 | 0.41 | 0.16 | yes |
| whole | whole | −390.5263 | −374.4426 | −0.782 | O–H 0.96, O–H 1.00 | H–O 1.62, O–O 2.61 | 0.61 | 0.11 | yes |
| whole | whole | −390.5234 | −374.4426 | −0.779 | O–H 0.97, O–H 0.99 | H–O 1.68, O–O 2.62 | 0.42 | 0.17 | yes |
| split | whole | −390.5157 | −374.4426 | −0.771 | O–H 0.96, O–H 1.00 | H–O 1.62, O–O 2.59 | 0.46 | 0.13 | yes |
| split | whole | −390.5064 | −374.4426 | −0.762 | O–H 0.96, O–H 1.00 | H–O 1.60, O–O 2.59 | 0.62 | 0.13 | yes |
| whole | whole | −390.4917 | −374.4426 | −0.747 | O–H 0.97, O–H 0.99 | H–O 1.67, O–O 2.61 | 0.55 | 0.14 | yes |
| split | whole | −390.4497 | −374.4426 | −0.705 | O–H 0.97, O–H 0.99 | H–O 1.75, O–O 2.73 | 0.63 | 0.29 | yes, though still falling |
| split | whole | −390.4239 | −374.4426 | −0.679 | O–H 0.97, O–H 1.01 | H–O 1.58, O–O 2.59 | 0.70 | 0.20 | yes, though still falling |
| split | whole | −390.3772 | −374.4426 | −0.633 | O–H 0.96, O–H 1.00 | H–O 1.64, O–O 2.64 | 0.97 | 0.15 | yes |
| whole | whole | −390.3636 | −374.4426 | −0.619 | O–H 0.96, O–H 1.00 | H–O 1.67, O–O 2.64 | 1.03 | 0.16 | yes |
| whole | whole | −390.3109 | −374.4426 | −0.566 | O–H 0.96, O–H 1.00 | H–O 1.72, O–O 2.72 | 0.91 | 0.19 | yes |
| whole | whole | −390.0640 | −374.4426 | −0.320 | O–H 0.96, O–H 0.96 | O–K 2.90, H–K 3.56 | 3.29 | 0.07 | yes |
| whole | whole | −390.0640 | −374.4426 | −0.319 | O–H 0.96, O–H 0.96 | O–K 2.84, H–K 3.50 | 3.23 | 0.06 | yes |
| whole | whole | −390.0626 | −374.4426 | −0.318 | O–H 0.96, O–H 0.96 | O–K 2.91, H–K 3.56 | 3.28 | 0.08 | yes |
| whole | whole | −390.0608 | −374.4426 | −0.316 | O–H 0.96, O–H 0.96 | O–K 2.90, H–K 3.56 | 3.29 | 0.07 | yes |
| whole | whole | −390.0578 | −374.4426 | −0.313 | O–H 0.96, O–H 0.96 | O–K 2.90, H–K 3.56 | 3.28 | 0.08 | yes |
| whole | whole | −389.9495 | −374.4426 | −0.205 | O–H 0.96, O–H 0.96 | O–K 2.82, H–K 3.31 | 2.98 | 0.03 | yes |
| whole | whole | −389.9255 | −374.4426 | −0.181 | O–H 0.96, O–H 0.96 | O–K 2.75, H–K 3.09 | 2.66 | 0.07 | yes |
| split | split | −389.2320 | −374.4426 | 0.512 | O–H 0.96 | H–O 0.97, O–K 2.62 | 0.76 | 1.36 | yes |
| split | split | −388.8075 | −374.4426 | 0.937 | O–H 0.96 | H–O 0.97, O–K 2.58 | −0.17 | 1.38 | yes |
| split | split | −388.6883 | −374.4426 | 1.056 | O–H 0.96 | H–O 0.97, O–K 2.58 | −0.27 | 1.44 | yes |
| split | split | −386.1763 | −374.4426 | 3.568 | O–H 1.17 | O–K 2.76, H–K 2.83 | 1.84 | 0.40 | yes, though still falling |
| split | split | −385.1495 | −374.4426 | 4.595 | O–H 1.03 | O–K 2.28, H–K 2.63 | 2.17 | 0.43 | yes, though still falling |

### CO₂

| Started | Ended | Energy (eV) | E_slab (eV) | Adsorption energy (eV) | Its bonds (Å) | Closest contacts (Å) | Height (Å) | Face's largest move (Å) | Counts |
| --- | --- | --- | --- | --- | --- | --- | --- | --- | --- |
| whole | whole | −399.6394 | −374.4426 | −0.440 | C–O 1.16, C–O 1.16 | O–K 2.85, C–O 3.40 | 1.80 | 0.11 | yes |
| whole | whole | −399.6279 | −374.4426 | −0.428 | C–O 1.16, C–O 1.16 | O–K 2.91, C–K 3.63 | 2.42 | 0.09 | yes |
| whole | whole | −399.6265 | −374.4426 | −0.427 | C–O 1.16, C–O 1.16 | O–K 2.79, C–O 3.46 | 1.81 | 0.15 | yes |
| whole | whole | −399.6246 | −374.4426 | −0.425 | C–O 1.16, C–O 1.16 | O–K 2.91, C–K 3.66 | 2.43 | 0.09 | yes |
| whole | whole | −399.6143 | −374.4426 | −0.415 | C–O 1.16, C–O 1.16 | O–K 2.83, C–K 3.47 | 1.73 | 0.07 | yes |
| whole | whole | −399.6115 | −374.4426 | −0.412 | C–O 1.16, C–O 1.16 | O–K 2.86, C–K 3.61 | 2.36 | 0.09 | yes |
| whole | whole | −399.5854 | −374.4426 | −0.386 | C–O 1.16, C–O 1.16 | O–K 2.84, C–K 3.54 | 1.83 | 0.09 | yes |
| whole | whole | −399.5755 | −374.4426 | −0.376 | C–O 1.16, C–O 1.16 | O–K 2.79, C–O 3.51 | 2.13 | 0.14 | yes |
| whole | whole | −399.5327 | −374.4426 | −0.333 | C–O 1.16, C–O 1.17 | O–K 2.97, C–K 4.02 | 3.83 | 0.05 | yes |
| whole | whole | −399.5184 | −374.4426 | −0.319 | C–O 1.16, C–O 1.17 | O–K 3.12, C–K 4.17 | 3.96 | 0.06 | yes |
| whole | whole | −399.5164 | −374.4426 | −0.317 | C–O 1.16, C–O 1.17 | O–K 3.08, C–K 4.14 | 3.94 | 0.03 | yes |
| whole | whole | −399.5106 | −374.4426 | −0.311 | C–O 1.16, C–O 1.17 | O–K 3.14, C–K 4.17 | 3.96 | 0.06 | yes |
| whole | whole | −399.4930 | −374.4426 | −0.293 | C–O 1.16, C–O 1.17 | O–K 2.96, C–K 3.71 | 3.66 | 0.05 | yes |
| whole | whole | −399.4352 | −374.4426 | −0.236 | C–O 1.16, C–O 1.16 | C–K 3.54, O–K 3.63 | 3.42 | 0.06 | yes |

### CO

| Started | Ended | Energy (eV) | E_slab (eV) | Adsorption energy (eV) | Its bonds (Å) | Closest contacts (Å) | Height (Å) | Face's largest move (Å) | Counts |
| --- | --- | --- | --- | --- | --- | --- | --- | --- | --- |
| whole | whole | −390.6789 | −374.4426 | −0.197 | O–C 1.13 | C–O 2.85, O–K 3.01 | 1.40 | 0.13 | yes |
| whole | whole | −390.6520 | −374.4426 | −0.170 | O–C 1.13 | C–O 2.98, O–O 3.06 | 1.52 | 0.11 | yes |
| whole | whole | −390.6434 | −374.4426 | −0.161 | O–C 1.13 | C–O 2.96, O–O 3.06 | 1.46 | 0.10 | yes |
| whole | whole | −390.6381 | −374.4426 | −0.156 | O–C 1.13 | C–O 2.90, O–K 2.98 | 1.62 | 0.10 | yes |
| whole | whole | −390.6367 | −374.4426 | −0.155 | O–C 1.13 | C–O 2.95, O–O 3.11 | 1.49 | 0.09 | yes |
| whole | whole | −390.6258 | −374.4426 | −0.144 | O–C 1.13 | C–K 3.06, O–O 3.11 | 1.43 | 0.10 | yes |
| whole | whole | −390.6243 | −374.4426 | −0.142 | O–C 1.13 | C–O 3.00, O–O 3.05 | 1.36 | 0.12 | yes |
| whole | whole | −390.6163 | −374.4426 | −0.134 | O–C 1.13 | O–K 2.89, C–O 2.94 | 1.62 | 0.14 | yes |
| whole | whole | −390.6037 | −374.4426 | −0.122 | O–C 1.13 | C–K 3.18, O–K 4.27 | 3.63 | 0.03 | yes |
| whole | whole | −390.5982 | −374.4426 | −0.116 | O–C 1.13 | C–K 3.18, O–K 4.29 | 3.65 | 0.04 | yes |
| whole | whole | −390.5974 | −374.4426 | −0.115 | O–C 1.13 | C–K 3.23, O–K 4.28 | 3.72 | 0.02 | yes |
| whole | whole | −390.5963 | −374.4426 | −0.114 | O–C 1.13 | C–K 3.21, O–K 4.32 | 3.74 | 0.03 | yes |
| whole | whole | −390.5724 | −374.4426 | −0.090 | O–C 1.13 | C–K 3.24, O–K 4.27 | 3.63 | 0.12 | yes, though still falling |
| whole | whole | −390.5299 | −374.4426 | −0.048 | O–C 1.13 | O–K 3.15, C–K 4.24 | 3.52 | 0.04 | yes |

### NH₃

| Started | Ended | Energy (eV) | E_slab (eV) | Adsorption energy (eV) | Its bonds (Å) | Closest contacts (Å) | Height (Å) | Face's largest move (Å) | Counts |
| --- | --- | --- | --- | --- | --- | --- | --- | --- | --- |
| whole | whole | −395.6429 | −374.4426 | −0.423 | N–H 1.01, N–H 1.01, N–H 1.03 | H–O 1.90, N–K 2.91 | 1.24 | 0.10 | yes |
| whole | whole | −395.6401 | −374.4426 | −0.421 | N–H 1.01, N–H 1.01, N–H 1.03 | H–O 1.89, N–O 2.90 | 1.24 | 0.11 | yes |
| whole | whole | −395.6295 | −374.4426 | −0.410 | N–H 1.01, N–H 1.02, N–H 1.02 | H–O 2.11, N–O 2.97 | 1.08 | 0.11 | yes |
| whole | whole | −395.6276 | −374.4426 | −0.408 | N–H 1.01, N–H 1.01, N–H 1.03 | H–O 1.90, N–K 2.90 | 1.33 | 0.12 | yes |
| whole | whole | −395.6258 | −374.4426 | −0.406 | N–H 1.01, N–H 1.01, N–H 1.03 | H–O 1.92, N–O 2.88 | 1.24 | 0.10 | yes |
| whole | whole | −395.6246 | −374.4426 | −0.405 | N–H 1.01, N–H 1.01, N–H 1.03 | H–O 1.89, N–O 2.86 | 1.34 | 0.14 | yes |
| whole | whole | −395.5958 | −374.4426 | −0.376 | N–H 1.01, N–H 1.02, N–H 1.02 | H–O 2.11, N–K 2.85 | 1.01 | 0.13 | yes |
| whole | whole | −395.5680 | −374.4426 | −0.349 | N–H 1.01, N–H 1.01, N–H 1.02 | H–O 2.22, N–K 3.02 | 1.32 | 0.08 | yes |
| whole | whole | −395.5650 | −374.4426 | −0.346 | N–H 1.01, N–H 1.01, N–H 1.02 | H–O 2.42, N–K 2.95 | 1.31 | 0.09 | yes |
| whole | whole | −395.4671 | −374.4426 | −0.248 | N–H 1.01, N–H 1.01, N–H 1.01 | N–K 2.99, H–K 3.48 | 3.26 | 0.06 | yes |
| whole | whole | −395.4186 | −374.4426 | −0.199 | N–H 1.01, N–H 1.01, N–H 1.01 | N–K 2.96, H–K 3.29 | 3.12 | 0.08 | yes |
| whole | whole | −395.3970 | −374.4426 | −0.178 | N–H 1.01, N–H 1.01, N–H 1.01 | N–K 3.00, H–K 3.34 | 3.10 | 0.04 | yes |
| whole | whole | −395.3869 | −374.4426 | −0.168 | N–H 1.01, N–H 1.01, N–H 1.01 | N–K 2.89, H–K 3.10 | 2.67 | 0.09 | yes |
| whole | whole | −395.1480 | −374.4426 | 0.071 | N–H 1.01, N–H 1.01, N–H 1.01 | H–K 3.22, N–K 3.84 | 3.66 | 0.04 | yes |

For the most strongly bound try, H₂O, E = −390.5727 − (−374.4426) − (−15.3019) = −0.828 eV. The whole search took 6 minutes on a machine with 60 CPU cores.

## The check in DFT

These lowest tries are run as they are in r²SCAN+rVV10, with a dipole correction, a 600 eV cutoff and a 2×2×1 mesh. Forces remain, since DFT relaxes nothing here and the held atoms never moved. For the clean slab VASP printed:

```
       N       E                     dE             d eps       ncg     rms          rms(c)
DAV:   1    -0.874516600051E+03   -0.87452E+03   -0.12508E+01  4856   0.315E+01    0.649E+00
DAV:   2    -0.874592266432E+03   -0.75666E-01   -0.17325E+00  4968   0.154E+01    0.353E+00
DAV:   3    -0.874588470219E+03    0.37962E-02   -0.37588E-01  5144   0.772E+00    0.170E+00
DAV:   4    -0.874600247261E+03   -0.11777E-01   -0.10768E-01  5184   0.294E+00    0.918E-01
DAV:   5    -0.874601030461E+03   -0.78320E-03   -0.22801E-02  5176   0.179E+00    0.742E-01
DAV:   6    -0.874600001788E+03    0.10287E-02   -0.90652E-03  4832   0.962E-01    0.511E-01
DAV:   7    -0.874600232500E+03   -0.23071E-03   -0.46928E-03  4480   0.727E-01    0.199E-01
DAV:   8    -0.874600429097E+03   -0.19660E-03   -0.18944E-03  3832   0.472E-01    0.571E-02
DAV:   9    -0.874600476771E+03   -0.47673E-04   -0.65906E-04  3352   0.231E-01    0.431E-02
DAV:  10    -0.874600507293E+03   -0.30522E-04   -0.20361E-04  2472   0.140E-01
   1 F= -.87460051E+03 E0= -.87460051E+03  d E =-.877189E-89

  FREE ENERGIE OF THE ION-ELECTRON SYSTEM (eV)
  ---------------------------------------------------
  free  energy   TOTEN  =      -874.60050729 eV

  energy  without entropy=     -874.60050729  energy(sigma->0) =     -874.60050729

 dipolmoment           0.000000      0.000000      0.073575 electrons x Angstroem
```

With H₂O:

```
       N       E                     dE             d eps       ncg     rms          rms(c)
DAV:   1    -0.890484798384E+03   -0.89048E+03   -0.12175E+01  4960   0.307E+01    0.645E+00
DAV:   2    -0.890552067687E+03   -0.67269E-01   -0.17152E+00  5104   0.150E+01    0.406E+00
DAV:   3    -0.890549572366E+03    0.24953E-02   -0.43839E-01  5304   0.853E+00    0.115E+00
DAV:   4    -0.890557768971E+03   -0.81966E-02   -0.11589E-01  5312   0.292E+00    0.108E+00
DAV:   5    -0.890559302206E+03   -0.15332E-02   -0.19988E-02  5312   0.105E+00    0.104E+00
DAV:   6    -0.890557418766E+03    0.18834E-02   -0.94800E-03  5208   0.932E-01    0.600E-01
DAV:   7    -0.890557436876E+03   -0.18110E-04   -0.13347E-02  4632   0.106E+00    0.178E-01
DAV:   8    -0.890557400460E+03    0.36417E-04   -0.30556E-03  4464   0.479E-01    0.115E-01
DAV:   9    -0.890557472149E+03   -0.71690E-04   -0.63797E-04  3608   0.220E-01    0.117E-01
DAV:  10    -0.890557480452E+03   -0.83023E-05   -0.65841E-05  2048   0.149E-01
   1 F= -.89055748E+03 E0= -.89055748E+03  d E =-.128275E-42

  FREE ENERGIE OF THE ION-ELECTRON SYSTEM (eV)
  ---------------------------------------------------
  free  energy   TOTEN  =      -890.55748045 eV

  energy  without entropy=     -890.55748045  energy(sigma->0) =     -890.55748045

 dipolmoment           0.000000      0.000000      0.493799 electrons x Angstroem

 POSITION                                       TOTAL-FORCE (eV/Angst)
 -----------------------------------------------------------------------------------
      3.52969      3.52873     19.70357         0.015265      0.009602     -0.005766
      2.23834      2.87072     19.92367        -0.003770     -0.005882      0.010372
     11.20558      3.63656      9.43796        -0.028117     -0.029382     -0.097767
      9.31301      5.83118      9.44404        -0.031191      0.038766     -0.119259
      9.33835      0.44153      9.44638        -0.026777      0.039045     -0.109850
      4.69278      3.12458      9.46961        -0.030563      0.029143     -0.088916
      7.47096      3.64824      9.47091         0.052635      0.013904     -0.089413
      2.88352      0.95620      9.47233         0.054258     -0.007349     -0.085178
      6.53764      0.97003      9.47242        -0.019410     -0.033585     -0.085800
     12.09028      6.39565      9.49407         0.043045      0.003633     -0.069501
      6.55102      6.35451      9.52264        -0.014492     -0.027046     -0.065822
      2.92291      4.29187     11.66868         0.101959     -0.131270     -0.011903
      9.35578      4.63148     11.67996        -0.180616     -0.012166     -0.018904
      4.69501      7.34960     11.69248        -0.145851     -0.014743     -0.008661
      1.80946      1.54587     11.71105         0.075786      0.152694     -0.011242
     11.08777      6.92233     11.73315         0.070279      0.119612     -0.036425
      7.56106      6.94347     11.74105         0.089854     -0.122821      0.007322
      6.47077      4.23287     11.74255         0.091767      0.151513     -0.043443
      7.53899      1.55040     11.75813         0.098189     -0.177100     -0.057193
      4.70923      2.00317     11.76292        -0.192924     -0.006180     -0.018572
     10.66609      7.29106     15.76133        -0.018921      0.057413     -0.058184
      7.75962      6.86206     15.77866         0.019962      0.003987     -0.170973
      4.24053      1.51511     15.83486        -0.029318     -0.103401      0.003354
      4.26472      6.89320     15.86552        -0.000330     -0.036736     -0.018298
      6.00048      4.52601     15.88342         0.031313      0.046210     -0.027697
      3.14655      4.18786     15.89863        -0.009798     -0.032574     -0.030373
      7.84210      1.48734     15.90542         0.006712     -0.057993      0.021950
      8.87002      4.14737     15.92261        -0.036089      0.014244     -0.028783
      1.35216      1.92943     15.92641         0.030263      0.027250     -0.027877
      8.78628      6.31530     17.99464         0.003934      0.007421      0.013742
      6.01437      0.32234     18.02437        -0.023999     -0.005524     -0.003397
      6.01697      5.81746     18.08910         0.015797     -0.027913     -0.016246
     12.47515      6.26415     18.10090         0.009733      0.018510     -0.023274
      3.21686      0.88067     18.08476         0.024619      0.034276     -0.083121
      4.22606      3.57411     18.11955        -0.011392      0.018065     -0.022174
      7.85436      3.61126     18.19179         0.005036      0.005469     -0.019016
     10.69235      3.07420     18.19822        -0.032441     -0.017540     -0.022860
      8.79507      0.89833     18.20049         0.006158     -0.033045     -0.015780
      2.95863      3.24839     20.46150        -0.001911      0.033908      0.086298
      9.32072      2.59487      8.12262         0.003915     -0.003000      0.203024
      9.34146      7.98047      8.11248         0.004425     -0.001738      0.212120
      4.67730      5.28292      8.18819         0.002077     -0.003189      0.200911
      9.54990      0.78563     13.85576        -0.018026      0.027207      0.085432
      6.06121      2.40240     14.15667         0.028409      0.017567      0.031915
     10.55824      5.35958     19.50753         0.045710     -0.050572     -0.097722
      6.03967      2.39321     19.50651        -0.034596     -0.018057     -0.120799
      6.04985      7.90604     19.50487        -0.011622     -0.008651     -0.099745
     10.86386      5.24709     10.54648        -0.005144     -0.026528      0.054227
      6.23864      8.00624     10.57982        -0.006802      0.031064      0.060038
      6.22849      2.57906     10.61960         0.015320     -0.004087      0.069817
     12.42027      8.01807     10.61054        -0.014927      0.004224      0.053438
      7.79188      5.23838     10.62066         0.020021     -0.018068      0.046379
      3.16083      2.57507     10.63869        -0.025577      0.004791      0.037278
      7.53304      5.17169     16.96696        -0.047910     -0.035584      0.072614
      9.07744      7.93883     16.89407         0.031266      0.024755      0.107254
     12.25257      7.89985     16.97595         0.015013      0.013215      0.062415
      2.93257      2.52140     16.97600         0.028364      0.042473      0.092043
      4.47047      5.22198     16.97491        -0.004935      0.028267      0.059265
      9.11329      2.52430     17.08360        -0.034975      0.000203      0.077878
     10.80267      7.09076     13.73636         0.045857      0.024596      0.079908
      7.70560      6.90865     13.75605        -0.031964     -0.011160      0.080125
      4.68045      5.37080     13.29976         0.011595      0.013820      0.008617
     10.57817      4.10959     14.01615        -0.024150      0.006033      0.072201
 -----------------------------------------------------------------------------------
    total drift:                                0.002792      0.025656      0.041049
```

For H₂O alone:

```
  FREE ENERGIE OF THE ION-ELECTRON SYSTEM (eV)
  ---------------------------------------------------
  free  energy   TOTEN  =       -15.06444121 eV

  energy  without entropy=      -15.06444121  energy(sigma->0) =      -15.06444121
```

So E = −890.5575 − (−874.6005) − (−15.0644) = −0.893 eV, against PET-MAD's −0.828. The largest force on the molecule's atoms is 0.09 eV/Å.

With CO₂:

```
       N       E                     dE             d eps       ncg     rms          rms(c)
DAV:   1    -0.900007546625E+03   -0.90001E+03   -0.12469E+01  4848   0.300E+01    0.467E+00
DAV:   2    -0.900082786214E+03   -0.75240E-01   -0.17920E+00  5296   0.123E+01    0.404E+00
DAV:   3    -0.900084125090E+03   -0.13389E-02   -0.23831E-01  5376   0.423E+00    0.297E+00
DAV:   4    -0.900091499463E+03   -0.73744E-02   -0.15553E-01  5376   0.508E+00    0.519E-01
DAV:   5    -0.900090019653E+03    0.14798E-02   -0.43382E-02  5376   0.243E+00    0.636E-01
DAV:   6    -0.900090630691E+03   -0.61104E-03   -0.71537E-03  5280   0.582E-01    0.580E-01
DAV:   7    -0.900090697707E+03   -0.67016E-04   -0.22503E-03  3880   0.568E-01    0.523E-01
DAV:   8    -0.900090538990E+03    0.15872E-03   -0.43426E-03  4760   0.726E-01    0.375E-01
DAV:   9    -0.900090263032E+03    0.27596E-03   -0.13188E-03  3808   0.383E-01    0.140E-01
DAV:  10    -0.900090275430E+03   -0.12398E-04   -0.61645E-04  3584   0.187E-01
   1 F= -.90009028E+03 E0= -.90009028E+03  d E =-.408336E-91

  FREE ENERGIE OF THE ION-ELECTRON SYSTEM (eV)
  ---------------------------------------------------
  free  energy   TOTEN  =      -900.09027543 eV

  energy  without entropy=     -900.09027543  energy(sigma->0) =     -900.09027543

 dipolmoment           0.000000      0.000000      0.098702 electrons x Angstroem

 POSITION                                       TOTAL-FORCE (eV/Angst)
 -----------------------------------------------------------------------------------
      8.97914      2.59808     21.23238        -0.043554      0.059581     -0.274004
     11.20558      3.63656      9.43796        -0.028936     -0.030180     -0.098425
      9.31301      5.83118      9.44404        -0.031242      0.043866     -0.119760
      9.33835      0.44153      9.44638        -0.026300      0.040813     -0.111264
      4.69278      3.12458      9.46961        -0.030886      0.029953     -0.084911
      7.47096      3.64824      9.47091         0.053209      0.012805     -0.092439
      2.88352      0.95620      9.47233         0.055113     -0.008810     -0.081984
      6.53764      0.97003      9.47242        -0.020660     -0.034124     -0.084421
     12.09028      6.39565      9.49407         0.043170      0.002358     -0.067013
      6.55102      6.35451      9.52264        -0.012996     -0.025759     -0.059217
      2.92291      4.29187     11.66868         0.098169     -0.129942     -0.012443
      9.35578      4.63148     11.67996        -0.187813     -0.002932     -0.034564
      4.69501      7.34960     11.69248        -0.144056     -0.013147     -0.010017
      1.80946      1.54587     11.71105         0.077267      0.148886     -0.012066
     11.08777      6.92233     11.73315         0.072867      0.138699     -0.031184
      7.56106      6.94347     11.74105         0.090680     -0.106844      0.022142
      6.47077      4.23287     11.74255         0.098691      0.150821     -0.049401
      7.53899      1.55040     11.75813         0.096887     -0.178252     -0.056403
      4.70923      2.00317     11.76292        -0.192805     -0.008455     -0.018539
     10.66215      7.26992     15.75549        -0.014732      0.088709      0.041059
      7.75941      6.84719     15.78232         0.027939      0.007403     -0.117780
      4.23731      1.50081     15.84725        -0.028245     -0.079132      0.051986
      4.26442      6.87497     15.83120        -0.016243     -0.026326      0.059532
      6.00928      4.50676     15.86341         0.022764      0.061900      0.057540
      3.13505      4.17192     15.86966         0.061392     -0.037364      0.063774
      7.84013      1.47582     15.88418         0.020819     -0.053091      0.096239
      8.87295      4.13209     15.91534        -0.088085      0.008292      0.072919
      1.36012      1.91088     15.91697         0.034445      0.020924      0.049669
      8.79358      6.29007     17.99684         0.000384      0.003692      0.071642
      6.02454      0.29678     18.01366        -0.031774     -0.006150      0.048172
      6.01694      5.78787     18.06857        -0.000059     -0.004156      0.074584
     12.50449      6.27019     18.07680         0.024680      0.013023      0.031657
      3.23573      0.87555     18.10543         0.033665     -0.016378      0.044081
      4.17882      3.59714     18.11171        -0.037036     -0.001298      0.051547
      7.84428      3.57683     18.18559         0.004334      0.013309      0.071652
     10.67670      3.05121     18.19036        -0.036051      0.004259      0.043947
      8.80416      0.87252     18.17306         0.025386      0.021252      0.036057
      8.06012      1.89325     21.19205        -0.150312     -0.162353      0.123779
      9.90079      3.29590     21.30780         0.187341      0.127638      0.137185
      9.32072      2.59487      8.12262         0.003835     -0.002017      0.204391
      9.34146      7.98047      8.11248         0.004774     -0.002297      0.212108
      4.67730      5.28292      8.18819         0.001945     -0.002513      0.203243
      9.54990      0.78563     13.85576        -0.005257      0.019782      0.022241
      6.06121      2.40240     14.15667        -0.007757     -0.005414     -0.005140
     10.66248      5.29652     19.40819        -0.060450     -0.053831     -0.151558
      5.89749      2.39335     19.40938         0.096838     -0.030247     -0.136643
      6.02852      7.86014     19.44705         0.017713      0.018415     -0.165734
     10.86386      5.24709     10.54648        -0.008273     -0.033505      0.050092
      6.23864      8.00624     10.57982        -0.011169      0.034286      0.051227
      6.22849      2.57906     10.61960         0.016274      0.002040      0.068253
     12.42027      8.01807     10.61054        -0.013667      0.004570      0.046016
      7.79188      5.23838     10.62066         0.022905     -0.031551      0.037655
      3.16083      2.57507     10.63869        -0.026767      0.009872      0.036259
      7.53622      5.14893     16.96395        -0.007407     -0.021300     -0.080294
      9.07644      7.92311     16.89823         0.025865      0.016820     -0.005100
     12.25666      7.88726     16.94998         0.004173     -0.023014     -0.064650
      2.92625      2.51812     16.99346        -0.046205      0.039009     -0.072149
      4.46858      5.19981     16.94498        -0.046954      0.041966     -0.081608
      9.11699      2.50385     17.06997         0.030659      0.021859     -0.049049
     10.80267      7.09076     13.73636         0.035989     -0.014432     -0.044606
      7.70560      6.90865     13.75605        -0.034425     -0.035334      0.099725
      4.68045      5.37080     13.29976         0.008050      0.001885     -0.035328
     10.57817      4.10959     14.01615        -0.008103     -0.028541      0.027326
 -----------------------------------------------------------------------------------
    total drift:                                0.002676      0.003418     -0.005935
```

For CO₂ alone:

```
  FREE ENERGIE OF THE ION-ELECTRON SYSTEM (eV)
  ---------------------------------------------------
  free  energy   TOTEN  =       -25.19075556 eV

  energy  without entropy=      -25.19075556  energy(sigma->0) =      -25.19075556
```

So E = −900.0903 − (−874.6005) − (−25.1908) = −0.299 eV, against PET-MAD's −0.440. The largest force on the molecule's atoms is 0.28 eV/Å.

With NH₃:

```
       N       E                     dE             d eps       ncg     rms          rms(c)
DAV:   1    -0.895223018950E+03   -0.89522E+03   -0.12521E+01  4768   0.292E+01    0.434E+00
DAV:   2    -0.895302271860E+03   -0.79253E-01   -0.17185E+00  5280   0.122E+01    0.484E+00
DAV:   3    -0.895311983811E+03   -0.97120E-02   -0.20787E-01  5304   0.323E+00    0.418E+00
DAV:   4    -0.895310340050E+03    0.16438E-02   -0.20011E-01  5312   0.738E+00    0.109E+00
DAV:   5    -0.895307583246E+03    0.27568E-02   -0.66863E-02  5312   0.301E+00    0.626E-01
DAV:   6    -0.895307538734E+03    0.44512E-04   -0.10320E-02  5312   0.777E-01    0.439E-01
DAV:   7    -0.895307778515E+03   -0.23978E-03   -0.29463E-03  4760   0.470E-01    0.344E-01
DAV:   8    -0.895307596835E+03    0.18168E-03   -0.50644E-03  4176   0.898E-01    0.164E-01
DAV:   9    -0.895307569616E+03    0.27219E-04   -0.12342E-03  3784   0.398E-01    0.742E-02
DAV:  10    -0.895307615503E+03   -0.45887E-04   -0.11065E-04  2144   0.157E-01
   1 F= -.89530762E+03 E0= -.89530762E+03  d E =-.744549E-18

  FREE ENERGIE OF THE ION-ELECTRON SYSTEM (eV)
  ---------------------------------------------------
  free  energy   TOTEN  =      -895.30761550 eV

  energy  without entropy=     -895.30761550  energy(sigma->0) =     -895.30761550

 dipolmoment           0.000000      0.000000      0.208887 electrons x Angstroem

 POSITION                                       TOTAL-FORCE (eV/Angst)
 -----------------------------------------------------------------------------------
     12.20185      7.93673     20.82783        -0.003799      0.001611      0.004414
     12.78004      6.74557     19.88471         0.032096     -0.033550     -0.095666
     12.59189      6.50954     21.52935        -0.046453     -0.055633      0.003101
     12.86701      7.17276     20.81635         0.105883      0.077250      0.103732
     11.20558      3.63656      9.43796        -0.031769     -0.031137     -0.099501
      9.31301      5.83118      9.44404        -0.031262      0.047646     -0.121372
      9.33835      0.44153      9.44638        -0.026590      0.043060     -0.115650
      4.69278      3.12458      9.46961        -0.031268      0.032965     -0.089756
      7.47096      3.64824      9.47091         0.056484      0.011905     -0.094068
      2.88352      0.95620      9.47233         0.058378     -0.010562     -0.085027
      6.53764      0.97003      9.47242        -0.024062     -0.037045     -0.087491
     12.09028      6.39565      9.49407         0.044357      0.001917     -0.067482
      6.55102      6.35451      9.52264        -0.014789     -0.027213     -0.061042
      2.92291      4.29187     11.66868         0.106321     -0.124897     -0.003918
      9.35578      4.63148     11.67996        -0.185334     -0.009048     -0.020589
      4.69501      7.34960     11.69248        -0.145791     -0.018473     -0.000493
      1.80946      1.54587     11.71105         0.072955      0.150910     -0.002967
     11.08777      6.92233     11.73315         0.070507      0.137854     -0.022827
      7.56106      6.94347     11.74105         0.087567     -0.106564      0.025848
      6.47077      4.23287     11.74255         0.092678      0.154787     -0.037647
      7.53899      1.55040     11.75813         0.101299     -0.177555     -0.047253
      4.70923      2.00317     11.76292        -0.193644     -0.011325     -0.010303
     10.66396      7.27040     15.75883        -0.017729      0.066662     -0.016063
      7.76492      6.84790     15.78357         0.016408      0.014632     -0.157147
      4.25132      1.50254     15.85024        -0.030060     -0.113192      0.003328
      4.26344      6.86665     15.85512         0.007072     -0.024066      0.001258
      6.01024      4.50302     15.88247         0.014666      0.064960     -0.004764
      3.14910      4.16627     15.88262         0.000137     -0.014945     -0.027266
      7.84012      1.47413     15.88308         0.017883     -0.062339      0.054241
      8.87336      4.13417     15.92114        -0.039297      0.012392     -0.035222
      1.36769      1.90714     15.91673         0.029410      0.008563     -0.046971
      8.79180      6.29824     18.00549        -0.016413     -0.000109     -0.020601
      6.02840      0.29851     18.02300        -0.038197      0.004463     -0.003817
      6.01311      5.79551     18.08925         0.006064      0.014920      0.003223
     12.45680      6.24423     18.08010         0.028283      0.009484      0.017959
      3.24673      0.87446     18.10420         0.037526      0.001646     -0.005618
      4.18702      3.58666     18.12826         0.008670     -0.011242      0.052854
      7.87556      3.59371     18.18840        -0.028877      0.016420      0.018876
     10.68486      3.03089     18.18703        -0.000539     -0.016246      0.037118
      8.79659      0.86401     18.17396         0.011628     -0.005205     -0.001675
      9.32072      2.59487      8.12262         0.003746     -0.002326      0.212125
      9.34146      7.98047      8.11248         0.004479     -0.002675      0.220538
      4.67730      5.28292      8.18819         0.001939     -0.002020      0.210095
      9.54990      0.78563     13.85576        -0.001583      0.019350      0.031820
      6.06121      2.40240     14.15667        -0.001518      0.009660      0.005498
     10.55041      5.19050     19.41718        -0.028961      0.016838     -0.135123
      5.99783      2.42041     19.39367         0.004526      0.017689     -0.091935
      6.07807      7.92132     19.52824        -0.078718     -0.008230     -0.126113
     10.86386      5.24709     10.54648        -0.006479     -0.035563      0.046911
      6.23864      8.00624     10.57982        -0.010354      0.036116      0.049671
      6.22849      2.57906     10.61960         0.014593      0.001877      0.067519
     12.42027      8.01807     10.61054        -0.012684      0.007663      0.040841
      7.79188      5.23838     10.62066         0.022382     -0.031889      0.033681
      3.16083      2.57507     10.63869        -0.025467      0.010462      0.034572
      7.53552      5.15739     16.96981         0.028738     -0.071226      0.021858
      9.08049      7.92360     16.90225         0.026169      0.059431      0.079663
     12.25193      7.88493     16.94957         0.017314      0.004816      0.047237
      2.93614      2.51164     16.99558        -0.026783      0.039335      0.012007
      4.47103      5.19447     16.96569        -0.033852     -0.018244      0.039180
      9.12343      2.49728     17.06617        -0.012635      0.048264      0.055183
     10.80267      7.09076     13.73636         0.043680     -0.018702     -0.008575
      7.70560      6.90865     13.75605        -0.031382     -0.039177      0.131969
      4.68045      5.37080     13.29976         0.008882     -0.002011     -0.011644
     10.57817      4.10959     14.01615        -0.006431     -0.023139      0.089269
 -----------------------------------------------------------------------------------
    total drift:                                0.007732      0.012620      0.035891
```

For NH₃ alone:

```
  FREE ENERGIE OF THE ION-ELECTRON SYSTEM (eV)
  ---------------------------------------------------
  free  energy   TOTEN  =       -20.19720939 eV

  energy  without entropy=      -20.19720939  energy(sigma->0) =      -20.19720939
```

So E = −895.3076 − (−874.6005) − (−20.1972) = −0.510 eV, against PET-MAD's −0.423. The largest force on the molecule's atoms is 0.17 eV/Å.

## Result

| Molecule | PET-MAD (eV) | DFT at that geometry, where checked (eV) | Closest contacts (Å) |
| --- | --- | --- | --- |
| H₂O | −0.83 | −0.89 | H–O 1.73, O–O 2.68 |
| CO₂ | −0.44 | −0.30 | O–K 2.85, C–O 3.40 |
| NH₃ | −0.42 | −0.51 | H–O 1.90, N–K 2.91 |
| CO | −0.20 |  | C–O 2.85, O–K 3.01 |
| H₂O, split | 0.51 |  | H–O 0.97, O–K 2.62 |

DFT differs from PET-MAD by −0.06, +0.14 and −0.09 eV. The largest in size, 0.14 eV, is taken as PET-MAD's error bar for the molecules that were checked.

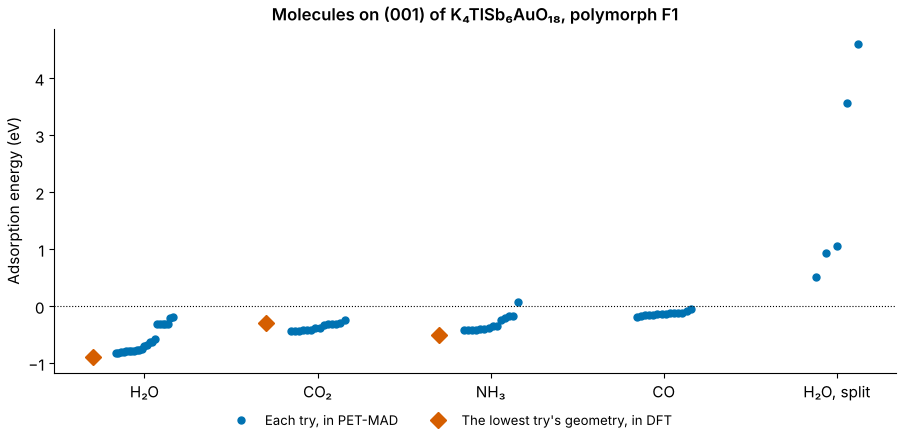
The adsorption energy at the end of each try that counts. Below zero the molecule is bound.

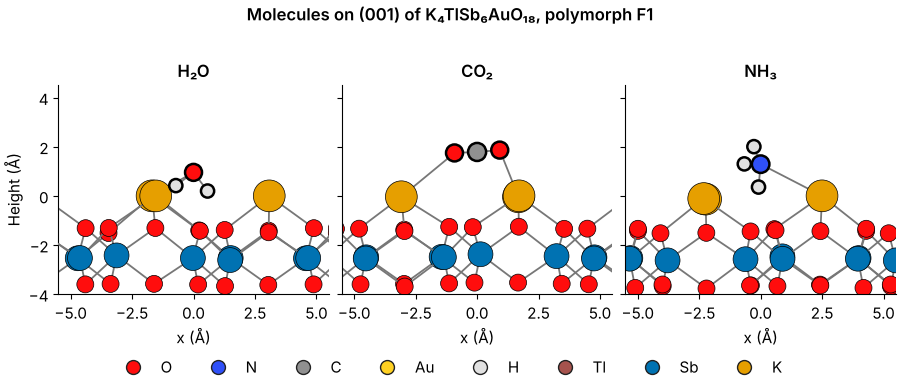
The geometries of the most strongly bound molecules in PET-MAD, seen along y, with a slice of the slab 7.2 Å deep. The molecule's atoms have heavy outlines and are drawn in front, and heights are from the face's outermost atom, which can lie outside the slice.

## Limits

These are static energies at 0 K for one molecule in each cell, with no zero-point energy or entropy. No barrier to splitting was calculated, and a search from random starts can miss the lowest site. Molecules with a spin, such as O₂, were left out, as PET-MAD has none. CO₂ was only started straight, and its lowest try stayed nearly so. Bent and bonded to the face, it might bind far more strongly. Under H₂O, split, an atom of the face moves 1.4 Å. Spin–orbit coupling is left out, though it is strong in Au and Tl.
